# Local structure and the atoms' vibrations: TiXeO3, polymorph S7

The nominal charges in TiXeO3 are Ti +4, Xe +2 and O -2.

The phonons here are calculated in the learned interatomic potential that was used for the structure search.

Total scattering and X-ray absorption fine structure see distances between atoms, blurred by vibration. Neighbours tend to move together, so the blur is less than their separate motions would give. For two atoms joined by the unit vector d, the mean square relative displacement is σ² = d·U₁·d + d·U₂·d − 2⟨(d·u₁)(d·u₂)⟩, where U is an atom's own mean square displacement and the last term is summed over all the phonons with their phases.

## Polymorph S7

The phonons are the learned potential's, from a supercell of 1800 atoms and a mesh of 10×8×4 wave vectors. Distances are those of its static structure, with no thermal expansion.

### Near contacts

Each row is a set of contacts that symmetry makes equal, in the first shell of its two elements. Two elements are listed if their shortest distance is within 1.25 times the larger of their nearest-neighbour distances. A shell ends at the widest gap in their distances that begins within 1.35 times the shortest. σ² is in Å². The last column is the share of the two atoms' separate motion at 300 K that their moving together removes.

| Pair | Length (Å) | In the primitive cell | σ² at 20 K | σ² at 100 K | σ² at 200 K | σ² at 300 K | σ² at 450 K | σ² at 600 K | Correlation |
| --- | --- | --- | --- | --- | --- | --- | --- | --- | --- |
| O–O | 1.207 | 1 | 0.0013 | 0.0013 | 0.0013 | 0.0013 | 0.0013 | 0.0014 | 100% |
| O–O | 1.207 | 1 | 0.0013 | 0.0013 | 0.0013 | 0.0013 | 0.0013 | 0.0014 | 100% |
| O–O | 1.207 | 1 | 0.0013 | 0.0013 | 0.0013 | 0.0013 | 0.0013 | 0.0014 | 100% |
| O–O | 1.207 | 1 | 0.0013 | 0.0013 | 0.0013 | 0.0013 | 0.0013 | 0.0014 | 100% |
| O–O | 1.207 | 1 | 0.0013 | 0.0013 | 0.0013 | 0.0013 | 0.0013 | 0.0014 | 100% |
| O–O | 1.207 | 1 | 0.0013 | 0.0013 | 0.0013 | 0.0013 | 0.0013 | 0.0014 | 100% |
| Ti–O | 1.814 | 1 | 0.0023 | 0.0024 | 0.0025 | 0.0028 | 0.0035 | 0.0043 | 83% |
| Ti–O | 1.814 | 1 | 0.0023 | 0.0024 | 0.0025 | 0.0028 | 0.0035 | 0.0043 | 82% |
| Ti–O | 1.814 | 1 | 0.0023 | 0.0024 | 0.0025 | 0.0028 | 0.0035 | 0.0043 | 82% |
| Ti–O | 1.814 | 1 | 0.0023 | 0.0024 | 0.0025 | 0.0028 | 0.0035 | 0.0043 | 83% |
| Ti–O | 1.814 | 1 | 0.0023 | 0.0024 | 0.0025 | 0.0028 | 0.0035 | 0.0043 | 82% |
| Ti–O | 1.814 | 1 | 0.0023 | 0.0024 | 0.0025 | 0.0028 | 0.0035 | 0.0043 | 82% |
| Ti–O | 1.814 | 1 | 0.0023 | 0.0024 | 0.0025 | 0.0028 | 0.0035 | 0.0043 | 83% |
| Ti–O | 1.814 | 1 | 0.0023 | 0.0024 | 0.0025 | 0.0028 | 0.0035 | 0.0043 | 82% |
| Ti–O | 1.814 | 1 | 0.0023 | 0.0024 | 0.0025 | 0.0028 | 0.0035 | 0.0043 | 83% |
| Ti–O | 1.814 | 1 | 0.0023 | 0.0024 | 0.0025 | 0.0028 | 0.0035 | 0.0043 | 82% |
| Ti–O | 1.815 | 1 | 0.0023 | 0.0024 | 0.0025 | 0.0028 | 0.0035 | 0.0043 | 83% |
| Ti–O | 1.815 | 1 | 0.0023 | 0.0024 | 0.0025 | 0.0028 | 0.0035 | 0.0043 | 82% |
| Ti–O | 1.815 | 1 | 0.0023 | 0.0024 | 0.0025 | 0.0028 | 0.0035 | 0.0043 | 83% |
| Ti–O | 1.815 | 1 | 0.0023 | 0.0024 | 0.0025 | 0.0028 | 0.0035 | 0.0043 | 82% |
| Ti–O | 1.815 | 1 | 0.0023 | 0.0024 | 0.0025 | 0.0028 | 0.0035 | 0.0043 | 83% |
| Ti–O | 1.815 | 1 | 0.0023 | 0.0024 | 0.0025 | 0.0028 | 0.0035 | 0.0043 | 82% |
| Ti–O | 1.815 | 1 | 0.0023 | 0.0024 | 0.0025 | 0.0028 | 0.0035 | 0.0043 | 83% |
| Ti–O | 1.815 | 1 | 0.0023 | 0.0024 | 0.0025 | 0.0028 | 0.0035 | 0.0043 | 83% |
| Ti–O | 1.815 | 1 | 0.0023 | 0.0024 | 0.0025 | 0.0028 | 0.0035 | 0.0043 | 82% |
| Ti–O | 1.815 | 1 | 0.0023 | 0.0024 | 0.0025 | 0.0028 | 0.0035 | 0.0043 | 83% |
| Ti–O | 1.815 | 1 | 0.0023 | 0.0024 | 0.0025 | 0.0028 | 0.0035 | 0.0043 | 82% |
| Ti–O | 1.815 | 1 | 0.0023 | 0.0024 | 0.0025 | 0.0028 | 0.0035 | 0.0043 | 83% |
| Ti–O | 1.815 | 1 | 0.0023 | 0.0024 | 0.0025 | 0.0028 | 0.0035 | 0.0043 | 82% |
| Ti–O | 1.815 | 1 | 0.0023 | 0.0024 | 0.0025 | 0.0028 | 0.0035 | 0.0043 | 83% |
| Ti–O | 1.957 | 1 | 0.0027 | 0.0028 | 0.0031 | 0.0037 | 0.0048 | 0.0059 | 64% |
| Ti–O | 1.957 | 1 | 0.0027 | 0.0028 | 0.0031 | 0.0037 | 0.0048 | 0.0059 | 62% |
| Ti–O | 1.957 | 1 | 0.0027 | 0.0028 | 0.0031 | 0.0037 | 0.0048 | 0.0059 | 64% |
| Ti–O | 1.957 | 1 | 0.0027 | 0.0028 | 0.0031 | 0.0037 | 0.0048 | 0.0059 | 62% |
| Ti–O | 1.957 | 1 | 0.0027 | 0.0028 | 0.0031 | 0.0037 | 0.0048 | 0.0059 | 62% |
| Ti–O | 1.957 | 1 | 0.0027 | 0.0028 | 0.0031 | 0.0037 | 0.0048 | 0.0059 | 64% |
| Ti–O | 1.957 | 1 | 0.0027 | 0.0028 | 0.0031 | 0.0037 | 0.0048 | 0.0059 | 64% |
| Ti–O | 1.957 | 1 | 0.0027 | 0.0028 | 0.0031 | 0.0037 | 0.0048 | 0.0059 | 62% |
| Ti–O | 1.957 | 1 | 0.0027 | 0.0028 | 0.0031 | 0.0037 | 0.0047 | 0.0059 | 62% |
| Ti–O | 1.957 | 1 | 0.0027 | 0.0028 | 0.0031 | 0.0037 | 0.0047 | 0.0059 | 62% |
| Ti–O | 1.957 | 1 | 0.0027 | 0.0028 | 0.0031 | 0.0037 | 0.0047 | 0.0059 | 62% |
| Ti–O | 1.957 | 1 | 0.0027 | 0.0028 | 0.0031 | 0.0037 | 0.0047 | 0.0059 | 64% |
| Ti–O | 1.957 | 1 | 0.0027 | 0.0028 | 0.0031 | 0.0037 | 0.0048 | 0.0059 | 62% |
| Ti–O | 1.957 | 1 | 0.0027 | 0.0028 | 0.0031 | 0.0037 | 0.0048 | 0.0059 | 64% |
| Ti–O | 1.957 | 1 | 0.0027 | 0.0028 | 0.0031 | 0.0037 | 0.0048 | 0.0059 | 64% |
| Ti–O | 1.957 | 1 | 0.0027 | 0.0028 | 0.0031 | 0.0037 | 0.0048 | 0.0059 | 62% |
| Ti–O | 1.957 | 1 | 0.0027 | 0.0028 | 0.0031 | 0.0037 | 0.0047 | 0.0059 | 64% |
| Ti–O | 1.957 | 1 | 0.0027 | 0.0028 | 0.0031 | 0.0037 | 0.0047 | 0.0059 | 62% |
| Ti–O | 1.957 | 1 | 0.0027 | 0.0028 | 0.0031 | 0.0037 | 0.0048 | 0.0059 | 64% |
| Ti–O | 1.957 | 1 | 0.0027 | 0.0028 | 0.0031 | 0.0037 | 0.0048 | 0.0059 | 64% |
| Ti–O | 1.958 | 1 | 0.0027 | 0.0028 | 0.0031 | 0.0037 | 0.0048 | 0.0059 | 64% |
| Ti–O | 1.958 | 1 | 0.0027 | 0.0028 | 0.0031 | 0.0037 | 0.0048 | 0.0059 | 64% |
| Ti–O | 1.958 | 1 | 0.0027 | 0.0028 | 0.0031 | 0.0037 | 0.0048 | 0.0059 | 62% |
| Ti–O | 1.958 | 1 | 0.0027 | 0.0028 | 0.0031 | 0.0037 | 0.0048 | 0.0059 | 62% |
| Ti–O | 2.169 | 1 | 0.0042 | 0.0044 | 0.0056 | 0.0072 | 0.0100 | 0.0129 | 66% |
| Ti–O | 2.169 | 1 | 0.0042 | 0.0044 | 0.0056 | 0.0072 | 0.0100 | 0.0129 | 66% |
| Ti–O | 2.169 | 1 | 0.0042 | 0.0044 | 0.0056 | 0.0072 | 0.0100 | 0.0129 | 66% |
| Ti–O | 2.169 | 1 | 0.0042 | 0.0044 | 0.0056 | 0.0072 | 0.0100 | 0.0129 | 67% |
| Ti–O | 2.169 | 1 | 0.0042 | 0.0044 | 0.0056 | 0.0072 | 0.0100 | 0.0129 | 66% |
| Ti–O | 2.170 | 1 | 0.0042 | 0.0045 | 0.0056 | 0.0073 | 0.0100 | 0.0130 | 66% |
| Ti–O | 2.170 | 1 | 0.0042 | 0.0045 | 0.0056 | 0.0073 | 0.0100 | 0.0130 | 66% |
| Ti–O | 2.170 | 1 | 0.0042 | 0.0045 | 0.0056 | 0.0073 | 0.0100 | 0.0130 | 66% |
| Ti–O | 2.170 | 1 | 0.0042 | 0.0045 | 0.0056 | 0.0073 | 0.0100 | 0.0129 | 66% |
| Ti–O | 2.170 | 1 | 0.0042 | 0.0044 | 0.0056 | 0.0072 | 0.0100 | 0.0129 | 66% |
| Ti–O | 2.170 | 1 | 0.0042 | 0.0045 | 0.0056 | 0.0073 | 0.0100 | 0.0130 | 66% |
| Ti–O | 2.170 | 1 | 0.0042 | 0.0044 | 0.0056 | 0.0072 | 0.0100 | 0.0129 | 66% |
| Ti–O | 2.171 | 1 | 0.0042 | 0.0045 | 0.0056 | 0.0073 | 0.0101 | 0.0130 | 66% |
| Ti–O | 2.171 | 1 | 0.0042 | 0.0045 | 0.0056 | 0.0073 | 0.0100 | 0.0130 | 66% |
| Ti–O | 2.171 | 1 | 0.0042 | 0.0045 | 0.0057 | 0.0073 | 0.0101 | 0.0130 | 66% |
| Ti–O | 2.171 | 1 | 0.0042 | 0.0045 | 0.0057 | 0.0073 | 0.0101 | 0.0130 | 66% |
| Ti–O | 2.172 | 1 | 0.0042 | 0.0045 | 0.0057 | 0.0073 | 0.0102 | 0.0131 | 66% |
| Ti–O | 2.172 | 1 | 0.0042 | 0.0045 | 0.0057 | 0.0073 | 0.0101 | 0.0131 | 66% |
| Ti–O | 2.172 | 1 | 0.0042 | 0.0045 | 0.0057 | 0.0073 | 0.0101 | 0.0131 | 66% |
| Ti–O | 2.172 | 1 | 0.0042 | 0.0045 | 0.0057 | 0.0073 | 0.0101 | 0.0131 | 66% |
| Ti–O | 2.173 | 1 | 0.0042 | 0.0045 | 0.0057 | 0.0073 | 0.0102 | 0.0131 | 66% |
| Ti–O | 2.173 | 1 | 0.0042 | 0.0045 | 0.0057 | 0.0073 | 0.0102 | 0.0131 | 66% |
| Ti–O | 2.173 | 1 | 0.0042 | 0.0045 | 0.0057 | 0.0074 | 0.0102 | 0.0131 | 66% |
| Ti–O | 2.173 | 1 | 0.0042 | 0.0045 | 0.0057 | 0.0073 | 0.0102 | 0.0131 | 66% |
| Xe–O | 3.593 | 1 | 0.0167 | 0.0473 | 0.0917 | 0.1366 | 0.2042 | 0.2720 | 76% |
| Xe–O | 3.615 | 1 | 0.0086 | 0.0240 | 0.0453 | 0.0670 | 0.0998 | 0.1328 | 21% |
| Xe–O | 3.617 | 1 | 0.0086 | 0.0238 | 0.0449 | 0.0665 | 0.0990 | 0.1316 | 21% |
| Xe–O | 3.619 | 1 | 0.0088 | 0.0250 | 0.0472 | 0.0699 | 0.1041 | 0.1385 | 21% |
| Xe–O | 3.622 | 1 | 0.0088 | 0.0249 | 0.0471 | 0.0697 | 0.1039 | 0.1382 | 21% |
| Xe–O | 3.624 | 1 | 0.0090 | 0.0259 | 0.0490 | 0.0726 | 0.1082 | 0.1439 | 20% |
| Xe–O | 3.628 | 1 | 0.0087 | 0.0246 | 0.0464 | 0.0686 | 0.1022 | 0.1359 | 20% |
| Xe–O | 3.628 | 1 | 0.0088 | 0.0250 | 0.0473 | 0.0700 | 0.1042 | 0.1386 | 20% |
| Xe–O | 3.631 | 1 | 0.0089 | 0.0257 | 0.0486 | 0.0719 | 0.1072 | 0.1426 | 20% |
| Xe–O | 3.637 | 1 | 0.0088 | 0.0252 | 0.0476 | 0.0704 | 0.1049 | 0.1395 | 20% |
| Xe–O | 3.638 | 1 | 0.0164 | 0.0472 | 0.0915 | 0.1363 | 0.2039 | 0.2715 | 68% |
| Xe–O | 3.639 | 1 | 0.0089 | 0.0253 | 0.0478 | 0.0708 | 0.1055 | 0.1403 | 19% |
| Xe–O | 3.641 | 1 | 0.0091 | 0.0267 | 0.0508 | 0.0752 | 0.1121 | 0.1491 | 19% |
| Xe–O | 3.648 | 1 | 0.0096 | 0.0289 | 0.0551 | 0.0817 | 0.1218 | 0.1621 | 18% |
| Xe–O | 3.649 | 1 | 0.0186 | 0.0552 | 0.1073 | 0.1600 | 0.2393 | 0.3188 | 65% |
| Xe–O | 3.695 | 1 | 0.0195 | 0.0629 | 0.1229 | 0.1836 | 0.2747 | 0.3660 | 69% |
| Xe–O | 3.697 | 1 | 0.0091 | 0.0267 | 0.0508 | 0.0752 | 0.1121 | 0.1491 | 17% |
| Xe–O | 3.699 | 1 | 0.0232 | 0.0785 | 0.1539 | 0.2299 | 0.3442 | 0.4586 | 58% |
| Xe–O | 3.706 | 1 | 0.0202 | 0.0538 | 0.1037 | 0.1544 | 0.2308 | 0.3074 | 44% |
| Xe–O | 3.709 | 1 | 0.0092 | 0.0272 | 0.0516 | 0.0765 | 0.1141 | 0.1517 | 16% |
| Xe–O | 3.721 | 1 | 0.0234 | 0.0813 | 0.1597 | 0.2387 | 0.3574 | 0.4762 | 68% |
| Xe–O | 3.722 | 1 | 0.0236 | 0.0695 | 0.1350 | 0.2013 | 0.3012 | 0.4013 | 45% |
| Xe–O | 3.726 | 1 | 0.0196 | 0.0602 | 0.1174 | 0.1751 | 0.2621 | 0.3491 | 48% |
| Xe–O | 3.740 | 1 | 0.0096 | 0.0291 | 0.0554 | 0.0822 | 0.1225 | 0.1631 | 14% |
| Xe–O | 3.740 | 1 | 0.0354 | 0.1276 | 0.2513 | 0.3758 | 0.5629 | 0.7502 | 54% |
| Xe–O | 3.748 | 1 | 0.0236 | 0.0674 | 0.1306 | 0.1948 | 0.2914 | 0.3882 | 42% |
| Xe–O | 3.751 | 1 | 0.0094 | 0.0283 | 0.0538 | 0.0798 | 0.1190 | 0.1583 | 15% |
| Xe–O | 3.762 | 1 | 0.0257 | 0.0809 | 0.1581 | 0.2360 | 0.3533 | 0.4707 | 55% |
| Xe–O | 3.763 | 1 | 0.0383 | 0.1410 | 0.2780 | 0.4158 | 0.6229 | 0.8302 | 30% |
| Xe–O | 3.767 | 1 | 0.0234 | 0.0671 | 0.1303 | 0.1944 | 0.2908 | 0.3874 | 54% |
| Xe–O | 3.773 | 1 | 0.0105 | 0.0337 | 0.0647 | 0.0961 | 0.1435 | 0.1909 | 13% |
| Xe–O | 3.784 | 1 | 0.0103 | 0.0324 | 0.0622 | 0.0923 | 0.1378 | 0.1833 | 13% |
| Xe–O | 3.785 | 1 | 0.0242 | 0.0703 | 0.1366 | 0.2038 | 0.3049 | 0.4061 | 43% |
| Xe–O | 3.788 | 1 | 0.0237 | 0.0657 | 0.1273 | 0.1897 | 0.2838 | 0.3781 | 37% |
| Xe–O | 3.792 | 1 | 0.0242 | 0.0802 | 0.1573 | 0.2351 | 0.3519 | 0.4689 | 38% |
| Xe–O | 3.804 | 1 | 0.0306 | 0.1018 | 0.1994 | 0.2980 | 0.4462 | 0.5945 | 46% |
| Xe–O | 3.815 | 1 | 0.0363 | 0.1300 | 0.2560 | 0.3828 | 0.5734 | 0.7642 | 39% |
| Xe–O | 3.820 | 1 | 0.0106 | 0.0343 | 0.0659 | 0.0979 | 0.1462 | 0.1946 | 11% |
| Xe–O | 3.834 | 1 | 0.0108 | 0.0350 | 0.0674 | 0.1001 | 0.1495 | 0.1989 | 11% |
| Xe–O | 3.841 | 1 | 0.0396 | 0.1431 | 0.2819 | 0.4217 | 0.6318 | 0.8420 | 24% |
| Xe–O | 3.846 | 1 | 0.0274 | 0.0998 | 0.1966 | 0.2940 | 0.4404 | 0.5869 | 41% |
| Xe–O | 3.846 | 1 | 0.0332 | 0.1123 | 0.2206 | 0.3298 | 0.4939 | 0.6582 | 35% |
| Xe–O | 3.856 | 1 | 0.0331 | 0.1124 | 0.2207 | 0.3300 | 0.4942 | 0.6585 | 31% |
| Xe–O | 3.860 | 1 | 0.0271 | 0.0973 | 0.1916 | 0.2865 | 0.4292 | 0.5719 | 40% |
| Xe–O | 3.861 | 1 | 0.0339 | 0.1139 | 0.2237 | 0.3343 | 0.5007 | 0.6672 | 37% |
| Xe–O | 3.864 | 1 | 0.0867 | 0.3796 | 0.7553 | 1.1319 | 1.6970 | 2.2624 | 40% |
| Xe–O | 3.865 | 1 | 0.0338 | 0.1152 | 0.2262 | 0.3382 | 0.5065 | 0.6750 | 36% |
| Xe–O | 3.867 | 1 | 0.0550 | 0.2244 | 0.4448 | 0.6661 | 0.9984 | 1.3308 | 15% |
| Xe–O | 3.868 | 1 | 0.0325 | 0.1094 | 0.2148 | 0.3211 | 0.4809 | 0.6408 | 45% |
| Xe–O | 3.899 | 1 | 0.0323 | 0.1160 | 0.2286 | 0.3419 | 0.5121 | 0.6825 | 17% |
| Xe–O | 3.939 | 1 | 0.0410 | 0.1518 | 0.2997 | 0.4485 | 0.6720 | 0.8956 | 42% |
| Xe–O | 3.941 | 1 | 0.0381 | 0.1353 | 0.2665 | 0.3985 | 0.5970 | 0.7957 | 24% |
| Xe–O | 3.945 | 1 | 0.0645 | 0.2683 | 0.5326 | 0.7977 | 1.1958 | 1.5940 | 8% |
| Xe–O | 3.986 | 1 | 0.0468 | 0.1890 | 0.3747 | 0.5610 | 0.8408 | 1.1208 | 23% |
| Xe–O | 3.992 | 1 | 0.0434 | 0.1630 | 0.3219 | 0.4817 | 0.7218 | 0.9620 | 24% |
| Xe–O | 4.004 | 1 | 0.0509 | 0.2095 | 0.4156 | 0.6224 | 0.9329 | 1.2435 | −18% |
| Xe–O | 4.015 | 1 | 0.0138 | 0.0505 | 0.0983 | 0.1465 | 0.2191 | 0.2917 | 6% |
| Xe–O | 4.021 | 1 | 0.0144 | 0.0532 | 0.1037 | 0.1547 | 0.2313 | 0.3081 | 7% |
| Xe–O | 4.022 | 1 | 0.0503 | 0.1925 | 0.3808 | 0.5700 | 0.8542 | 1.1386 | 26% |
| Xe–O | 4.038 | 1 | 0.0443 | 0.1659 | 0.3278 | 0.4906 | 0.7351 | 0.9797 | 10% |
| Xe–O | 4.066 | 1 | 0.0473 | 0.1816 | 0.3590 | 0.5373 | 0.8052 | 1.0733 | 4% |
| Xe–O | 4.075 | 1 | 0.0562 | 0.2373 | 0.4713 | 0.7060 | 1.0583 | 1.4108 | 6% |
| Xe–O | 4.082 | 1 | 0.0459 | 0.1732 | 0.3424 | 0.5125 | 0.7680 | 1.0236 | 14% |
| Xe–O | 4.090 | 1 | 0.0141 | 0.0521 | 0.1016 | 0.1515 | 0.2266 | 0.3018 | 6% |
| Xe–O | 4.095 | 1 | 0.0145 | 0.0538 | 0.1050 | 0.1565 | 0.2341 | 0.3117 | 5% |
| Xe–O | 4.127 | 1 | 0.1075 | 0.4943 | 0.9853 | 1.4771 | 2.2149 | 2.9529 | −10% |
| Xe–O | 4.131 | 1 | 0.0478 | 0.1938 | 0.3844 | 0.5756 | 0.8627 | 1.1499 | 17% |
| Xe–O | 4.159 | 1 | 0.0127 | 0.0452 | 0.0878 | 0.1308 | 0.1955 | 0.2603 | 6% |
| Xe–O | 4.165 | 1 | 0.0464 | 0.1773 | 0.3504 | 0.5245 | 0.7859 | 1.0475 | −2% |
| Xe–O | 4.168 | 1 | 0.0130 | 0.0464 | 0.0901 | 0.1342 | 0.2007 | 0.2672 | 5% |
| Xe–O | 4.180 | 1 | 0.0456 | 0.1781 | 0.3525 | 0.5276 | 0.7907 | 1.0539 | 0% |
| Ti–Xe | 4.362 | 1 | 0.0079 | 0.0268 | 0.0522 | 0.0778 | 0.1164 | 0.1551 | 17% |
| Ti–Xe | 4.364 | 1 | 0.0077 | 0.0258 | 0.0502 | 0.0749 | 0.1121 | 0.1493 | 17% |
| Ti–Xe | 4.372 | 1 | 0.0077 | 0.0257 | 0.0499 | 0.0744 | 0.1114 | 0.1483 | 18% |
| Ti–Xe | 4.375 | 1 | 0.0078 | 0.0264 | 0.0513 | 0.0765 | 0.1145 | 0.1525 | 17% |
| Ti–Xe | 4.440 | 1 | 0.0095 | 0.0347 | 0.0681 | 0.1017 | 0.1522 | 0.2028 | 14% |
| Ti–Xe | 4.445 | 1 | 0.0100 | 0.0372 | 0.0730 | 0.1091 | 0.1633 | 0.2176 | 14% |
| Ti–Xe | 4.467 | 1 | 0.0092 | 0.0333 | 0.0652 | 0.0973 | 0.1456 | 0.1940 | 14% |
| Ti–Xe | 4.471 | 1 | 0.0094 | 0.0346 | 0.0678 | 0.1012 | 0.1515 | 0.2019 | 13% |
| Ti–Xe | 4.504 | 1 | 0.0082 | 0.0283 | 0.0552 | 0.0823 | 0.1232 | 0.1641 | 16% |
| Ti–Xe | 4.513 | 1 | 0.0084 | 0.0292 | 0.0570 | 0.0851 | 0.1273 | 0.1696 | 15% |
| Ti–Xe | 4.568 | 1 | 0.0082 | 0.0284 | 0.0554 | 0.0826 | 0.1236 | 0.1647 | 15% |
| Ti–Xe | 4.574 | 1 | 0.0084 | 0.0293 | 0.0571 | 0.0853 | 0.1276 | 0.1700 | 14% |
| Ti–Xe | 4.708 | 1 | 0.0082 | 0.0284 | 0.0555 | 0.0828 | 0.1239 | 0.1651 | 15% |
| Ti–Xe | 4.710 | 1 | 0.0084 | 0.0295 | 0.0576 | 0.0860 | 0.1286 | 0.1714 | 15% |
| Ti–Xe | 4.778 | 1 | 0.0083 | 0.0287 | 0.0560 | 0.0836 | 0.1251 | 0.1666 | 14% |
| Ti–Xe | 4.780 | 1 | 0.0083 | 0.0290 | 0.0566 | 0.0845 | 0.1264 | 0.1684 | 13% |
| Ti–Xe | 4.809 | 1 | 0.0081 | 0.0279 | 0.0545 | 0.0813 | 0.1216 | 0.1621 | 15% |
| Ti–Xe | 4.811 | 1 | 0.0081 | 0.0278 | 0.0542 | 0.0809 | 0.1211 | 0.1613 | 15% |
| Ti–Xe | 4.855 | 1 | 0.0080 | 0.0277 | 0.0540 | 0.0805 | 0.1204 | 0.1604 | 14% |
| Ti–Xe | 4.857 | 1 | 0.0081 | 0.0278 | 0.0541 | 0.0808 | 0.1208 | 0.1610 | 14% |
| Ti–Xe | 4.943 | 1 | 0.0076 | 0.0256 | 0.0497 | 0.0742 | 0.1109 | 0.1478 | 16% |
| Ti–Xe | 4.948 | 1 | 0.0077 | 0.0261 | 0.0509 | 0.0759 | 0.1136 | 0.1513 | 16% |
| Ti–Xe | 4.990 | 1 | 0.0077 | 0.0259 | 0.0504 | 0.0751 | 0.1124 | 0.1497 | 15% |
| Ti–Xe | 4.997 | 1 | 0.0077 | 0.0262 | 0.0510 | 0.0760 | 0.1137 | 0.1515 | 14% |
| Ti–Xe | 5.015 | 1 | 0.0076 | 0.0255 | 0.0496 | 0.0739 | 0.1106 | 0.1473 | 15% |
| Ti–Xe | 5.018 | 1 | 0.0077 | 0.0259 | 0.0504 | 0.0751 | 0.1124 | 0.1497 | 15% |
| Ti–Xe | 5.067 | 1 | 0.0077 | 0.0261 | 0.0508 | 0.0758 | 0.1134 | 0.1510 | 14% |
| Ti–Xe | 5.072 | 1 | 0.0080 | 0.0275 | 0.0535 | 0.0799 | 0.1195 | 0.1592 | 13% |
| Ti–Xe | 5.192 | 1 | 0.0081 | 0.0282 | 0.0550 | 0.0821 | 0.1228 | 0.1637 | 12% |
| Ti–Xe | 5.201 | 1 | 0.0082 | 0.0284 | 0.0554 | 0.0827 | 0.1237 | 0.1648 | 12% |
| Ti–Xe | 5.257 | 1 | 0.0085 | 0.0302 | 0.0591 | 0.0882 | 0.1320 | 0.1759 | 9% |
| Ti–Xe | 5.265 | 1 | 0.0084 | 0.0297 | 0.0580 | 0.0866 | 0.1296 | 0.1726 | 10% |
| Ti–Xe | 5.304 | 1 | 0.0098 | 0.0364 | 0.0715 | 0.1068 | 0.1599 | 0.2130 | 9% |
| Ti–Xe | 5.312 | 1 | 0.0096 | 0.0354 | 0.0694 | 0.1037 | 0.1553 | 0.2069 | 9% |
| Ti–Xe | 5.372 | 1 | 0.0100 | 0.0377 | 0.0740 | 0.1106 | 0.1656 | 0.2206 | 7% |
| Ti–Xe | 5.381 | 1 | 0.0102 | 0.0382 | 0.0750 | 0.1121 | 0.1679 | 0.2237 | 7% |
| Xe–Xe | 4.280 | 1 | 0.0109 | 0.0410 | 0.0810 | 0.1213 | 0.1818 | 0.2423 | 57% |
| Xe–Xe | 4.299 | 1 | 0.0102 | 0.0378 | 0.0746 | 0.1116 | 0.1673 | 0.2230 | 44% |
| Xe–Xe | 4.301 | 1 | 0.0104 | 0.0387 | 0.0765 | 0.1144 | 0.1715 | 0.2285 | 44% |
| Xe–Xe | 4.306 | 1 | 0.0105 | 0.0390 | 0.0771 | 0.1153 | 0.1728 | 0.2303 | 41% |
| Xe–Xe | 4.308 | 1 | 0.0106 | 0.0394 | 0.0779 | 0.1166 | 0.1748 | 0.2330 | 43% |
| Xe–Xe | 4.312 | 1 | 0.0104 | 0.0388 | 0.0768 | 0.1149 | 0.1722 | 0.2295 | 45% |
| Xe–Xe | 4.313 | 1 | 0.0124 | 0.0485 | 0.0960 | 0.1438 | 0.2155 | 0.2872 | 62% |
| Xe–Xe | 4.315 | 1 | 0.0106 | 0.0397 | 0.0785 | 0.1175 | 0.1761 | 0.2347 | 43% |
| Xe–Xe | 4.335 | 1 | 0.0114 | 0.0436 | 0.0864 | 0.1293 | 0.1938 | 0.2583 | 37% |
| Xe–Xe | 4.338 | 1 | 0.0107 | 0.0401 | 0.0794 | 0.1188 | 0.1780 | 0.2373 | 39% |
| Xe–Xe | 4.340 | 1 | 0.0113 | 0.0431 | 0.0852 | 0.1276 | 0.1912 | 0.2549 | 40% |
| Xe–Xe | 4.351 | 1 | 0.0123 | 0.0482 | 0.0956 | 0.1431 | 0.2144 | 0.2859 | 37% |
| Xe–Xe | 4.359 | 1 | 0.0124 | 0.0485 | 0.0962 | 0.1440 | 0.2158 | 0.2877 | 35% |
| Xe–Xe | 4.359 | 1 | 0.0139 | 0.0560 | 0.1111 | 0.1664 | 0.2494 | 0.3325 | 50% |
| Xe–Xe | 4.360 | 1 | 0.0127 | 0.0499 | 0.0988 | 0.1479 | 0.2217 | 0.2955 | 38% |
| Xe–Xe | 4.363 | 1 | 0.0138 | 0.0551 | 0.1093 | 0.1637 | 0.2454 | 0.3271 | 49% |
| Xe–Xe | 4.364 | 1 | 0.0115 | 0.0439 | 0.0868 | 0.1300 | 0.1948 | 0.2597 | 38% |
| Xe–Xe | 4.372 | 1 | 0.0122 | 0.0475 | 0.0942 | 0.1410 | 0.2113 | 0.2817 | 35% |
| Xe–Xe | 4.372 | 1 | 0.0114 | 0.0438 | 0.0867 | 0.1297 | 0.1944 | 0.2591 | 33% |
| Xe–Xe | 4.376 | 1 | 0.0117 | 0.0452 | 0.0894 | 0.1338 | 0.2006 | 0.2673 | 36% |
| Xe–Xe | 4.379 | 1 | 0.0116 | 0.0443 | 0.0877 | 0.1314 | 0.1969 | 0.2624 | 38% |
| Xe–Xe | 4.396 | 1 | 0.0129 | 0.0511 | 0.1014 | 0.1518 | 0.2275 | 0.3032 | 34% |
| Xe–Xe | 4.397 | 1 | 0.0142 | 0.0572 | 0.1135 | 0.1699 | 0.2547 | 0.3396 | 46% |
| Xe–Xe | 4.402 | 1 | 0.0135 | 0.0539 | 0.1070 | 0.1602 | 0.2401 | 0.3201 | 40% |
| Xe–Xe | 4.402 | 1 | 0.0122 | 0.0473 | 0.0937 | 0.1403 | 0.2104 | 0.2804 | 31% |
| Xe–Xe | 4.405 | 1 | 0.0145 | 0.0589 | 0.1168 | 0.1750 | 0.2623 | 0.3497 | 33% |
| Xe–Xe | 4.405 | 1 | 0.0119 | 0.0462 | 0.0914 | 0.1368 | 0.2051 | 0.2734 | 34% |
| Xe–Xe | 4.407 | 1 | 0.0142 | 0.0575 | 0.1140 | 0.1708 | 0.2560 | 0.3413 | 35% |
| Xe–Xe | 4.410 | 1 | 0.0135 | 0.0537 | 0.1065 | 0.1595 | 0.2391 | 0.3187 | 32% |
| Xe–Xe | 4.413 | 1 | 0.0129 | 0.0510 | 0.1011 | 0.1513 | 0.2268 | 0.3024 | 25% |
| Xe–Xe | 4.428 | 1 | 0.0135 | 0.0537 | 0.1065 | 0.1596 | 0.2392 | 0.3188 | 29% |
| Xe–Xe | 4.447 | 1 | 0.0202 | 0.0871 | 0.1733 | 0.2597 | 0.3893 | 0.5191 | 40% |
| Xe–Xe | 4.463 | 1 | 0.0158 | 0.0651 | 0.1293 | 0.1938 | 0.2905 | 0.3872 | 39% |
| Xe–Xe | 4.470 | 1 | 0.0145 | 0.0589 | 0.1169 | 0.1751 | 0.2624 | 0.3498 | 31% |
| Xe–Xe | 4.476 | 1 | 0.0150 | 0.0616 | 0.1223 | 0.1831 | 0.2745 | 0.3660 | 27% |
| Xe–Xe | 4.480 | 1 | 0.0163 | 0.0675 | 0.1341 | 0.2009 | 0.3011 | 0.4015 | 37% |
| Xe–Xe | 4.488 | 1 | 0.0187 | 0.0797 | 0.1586 | 0.2376 | 0.3562 | 0.4749 | 40% |
| Xe–Xe | 4.526 | 1 | 0.0206 | 0.0891 | 0.1773 | 0.2656 | 0.3983 | 0.5310 | 37% |
| Xe–Xe | 4.544 | 1 | 0.0181 | 0.0768 | 0.1527 | 0.2288 | 0.3431 | 0.4574 | 27% |
| Xe–Xe | 4.575 | 1 | 0.0200 | 0.0861 | 0.1713 | 0.2567 | 0.3849 | 0.5132 | 24% |
| Xe–Xe | 4.584 | 1 | 0.0239 | 0.1054 | 0.2098 | 0.3144 | 0.4715 | 0.6286 | 32% |
| Xe–Xe | 4.620 | 1 | 0.0221 | 0.0968 | 0.1927 | 0.2888 | 0.4330 | 0.5773 | 24% |
| Xe–Xe | 4.747 | 1 | 0.0221 | 0.0963 | 0.1917 | 0.2872 | 0.4307 | 0.5742 | 9% |
| Xe–Xe | 4.803 | 1 | 0.0229 | 0.1005 | 0.2001 | 0.2999 | 0.4497 | 0.5995 | 9% |

Where a shell is narrow, a measurement sees its thermal σ² and the static variance of its lengths added together. By kind, and split at any gap of over 0.2 Å, these are:

| Pair | Contacts in the primitive cell | Mean length (Å) | Static variance (Å²) | Thermal σ² at 20 K (Å²) | At 300 K | Range of lengths (Å) | Range of σ² at 300 K |
| --- | --- | --- | --- | --- | --- | --- | --- |
| O–O | 6 | 1.207 | 0.0000 | 0.0013 | 0.0013 | 1.207 to 1.207 | 0.0013 to 0.0013 |
| Ti–O from 1.81 Å | 48 | 1.886 | 0.0051 | 0.0025 | 0.0033 | 1.814 to 1.958 | 0.0028 to 0.0037 |
| Ti–O from 2.17 Å | 24 | 2.171 | 0.0000 | 0.0042 | 0.0073 | 2.169 to 2.173 | 0.0072 to 0.0074 |
| Xe–O | 71 | 3.835 | 0.0284 | 0.0274 | 0.2929 | 3.593 to 4.180 | 0.0665 to 1.4771 |
| Ti–Xe | 36 | 4.836 | 0.1041 | 0.0084 | 0.0858 | 4.362 to 5.381 | 0.0739 to 0.1121 |
| Xe–Xe | 44 | 4.418 | 0.0125 | 0.0142 | 0.1711 | 4.280 to 4.803 | 0.1116 to 0.3144 |

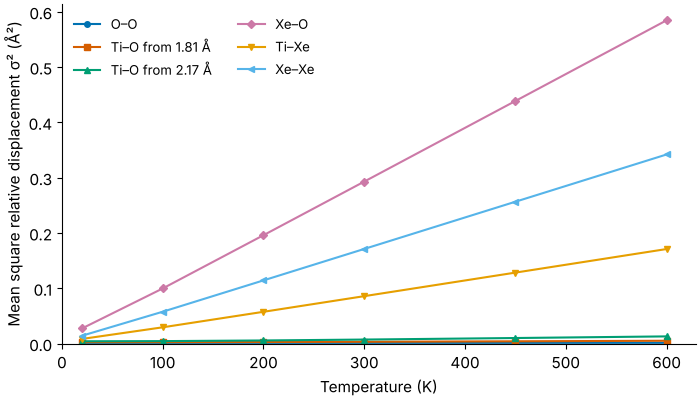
The mean σ² of each kind of near contact in S7. A stiff bond has a small value that rises slowly.

### Pair distribution

Every pair within 13.5 Å adds a Gaussian of variance σ² at its distance. With ρᵢⱼ(r) the pairs of two elements per Å and per atom, each counted from both of its atoms, ρ the atoms per Å³ and w an element's weight, G(r) = Σ wᵢ·wⱼ·ρᵢⱼ(r)/(⟨w⟩²·r) − 4πr·ρ. Here ρ = 1/23.309. For X-rays w is taken as the atomic number, and for neutrons it is the natural element's scattering length in pymatgen's table. That length is negative for Ti, whose pairs with the other elements give negative peaks. At 300 K, in 1/Å²:

| r (Å) | X-rays | neutrons |
| --- | --- | --- |
| 1.20 | −0.36 | 3.61 |
| 1.30 | −0.68 | −0.50 |
| 1.40 | −0.75 | −0.71 |
| 1.50 | −0.80 | −0.75 |
| 1.60 | −0.85 | −0.80 |
| 1.70 | −0.75 | −1.33 |
| 1.80 | 0.50 | −5.50 |
| 1.90 | 0.16 | −4.63 |
| 2.00 | −0.04 | −4.17 |
| 2.10 | −0.48 | −2.95 |
| 2.20 | −0.45 | −3.22 |
| 2.30 | −0.97 | −1.69 |
| 2.40 | −1.20 | −0.76 |
| 2.50 | −1.09 | 1.88 |
| 2.60 | −0.94 | 4.73 |
| 2.70 | −1.16 | 1.88 |
| 2.80 | −1.09 | 3.22 |
| 2.90 | −0.40 | 7.24 |
| 3.00 | 0.01 | 5.60 |
| 3.10 | −0.83 | 1.00 |
| 3.20 | 0.23 | 0.62 |
| 3.30 | −0.26 | 0.23 |
| 3.40 | −0.91 | −0.66 |
| 3.50 | −0.25 | −2.33 |
| 3.60 | 0.37 | −2.61 |
| 3.70 | 0.87 | 0.25 |
| 3.80 | 0.44 | 0.99 |
| 3.90 | 0.17 | 1.51 |
| 4.00 | 0.64 | 0.91 |
| 4.10 | 1.15 | −1.57 |
| 4.20 | 1.63 | −3.03 |
| 4.30 | 2.08 | −3.95 |
| 4.40 | 1.57 | −1.78 |
| 4.50 | 1.28 | −0.27 |
| 4.60 | 1.52 | −0.80 |
| 4.70 | 2.16 | −0.32 |
| 4.80 | 2.06 | 1.54 |
| 4.90 | 0.42 | 2.69 |
| 5.00 | −0.45 | 2.45 |
| 5.10 | −0.76 | 2.14 |
| 5.20 | −0.75 | 0.90 |
| 5.30 | −0.54 | 0.55 |
| 5.40 | −1.02 | 1.27 |
| 5.50 | −1.45 | 0.55 |
| 5.60 | −1.40 | −1.57 |
| 5.70 | −1.47 | −1.72 |
| 5.80 | −1.21 | −0.16 |
| 5.90 | −0.34 | 1.28 |
| 6.00 | 0.01 | 0.45 |
| 6.10 | −0.17 | −0.24 |
| 6.20 | 0.08 | −1.30 |
| 6.30 | 0.00 | −3.00 |
| 6.40 | −0.26 | −1.62 |
| 6.50 | −0.73 | 0.36 |
| 6.60 | −1.00 | −0.22 |
| 6.70 | −1.02 | −0.92 |
| 6.80 | −0.81 | −1.01 |
| 6.90 | −0.10 | −0.81 |
| 7.00 | 1.09 | −0.56 |
| 7.10 | 1.20 | −0.19 |
| 7.20 | 0.77 | 1.16 |
| 7.30 | 0.75 | 2.15 |
| 7.40 | 1.40 | 2.66 |
| 7.50 | 1.85 | 1.55 |
| 7.60 | 1.21 | −0.83 |
| 7.70 | 0.93 | −1.25 |
| 7.80 | 0.79 | 0.43 |
| 7.90 | 0.69 | 2.25 |
| 8.00 | 0.93 | 2.39 |

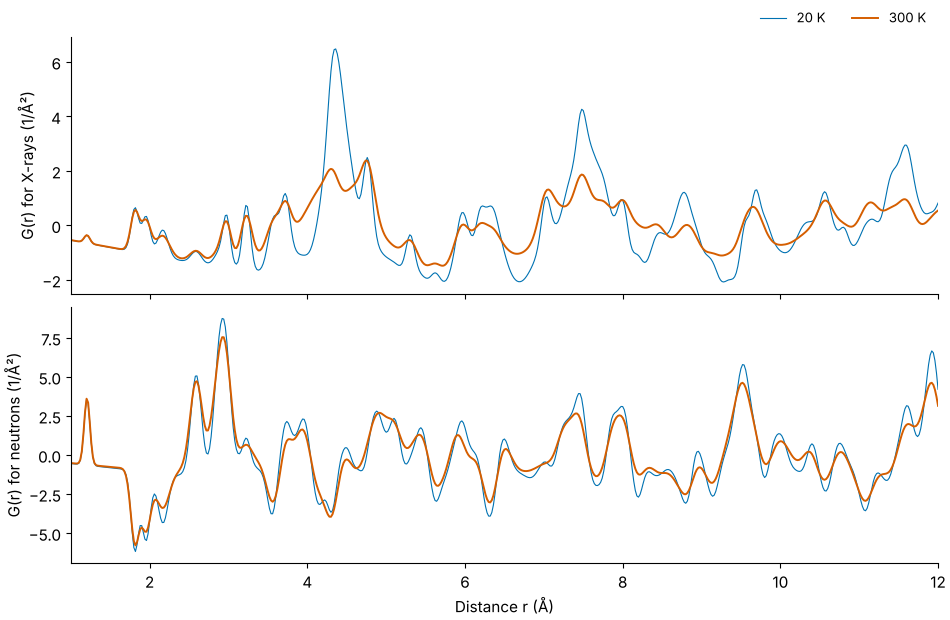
The reduced pair distribution function of S7 at 20 and 300 K, weighted for X-rays and for neutrons. The peaks' widths come from harmonic vibration alone, with no instrument's blur.

### Kinetic energies and isotopes

An atom's kinetic energy K is half of its share of every mode's energy, and its mean force constant is its mass times its mean square angular frequency. K exceeds the classical 3kT/2 by an amount that, when hot, goes as the force constant over the mass, so among one element's sites the stiffest draws the heavy isotopes most. Modes too soft to count elsewhere are given their classical energy here. For a nominal isotope one unit heavier than the element's mean mass m, whether or not it has one, ln β = (K/kT − 3/2)/(m + 1), to first order in the mass. For the first site below at 300 K that is (57.075/25.852 − 1.5)/(16.00 + 1) = 41.63×10⁻³. Between two phases at equilibrium the difference of their 1000 ln β is the vibrational part of the fractionation, per thousand. In the heaviest elements the nucleus's size matters more.

| Element | Atoms | Nearest neighbour (Å) | K at 20 K (meV) | K at 300 K | K at 600 K | Force constant (N/m) | 1000 ln β at 300 K | At 600 K |
| --- | --- | --- | --- | --- | --- | --- | --- | --- |
| O | 1 | 1.207 | 28.634 | 57.075 | 90.405 | 397 | 41.63 | 14.62 |
| O | 1 | 1.814 | 41.973 | 55.458 | 86.816 | 245 | 37.96 | 10.54 |
| O | 1 | 1.957 | 44.107 | 55.553 | 86.722 | 241 | 38.17 | 10.43 |
| O | 1 | 1.957 | 44.120 | 55.560 | 86.726 | 241 | 38.19 | 10.43 |
| O | 1 | 1.207 | 28.768 | 57.087 | 90.414 | 397 | 41.66 | 14.63 |
| O | 1 | 1.814 | 41.979 | 55.463 | 86.819 | 245 | 37.97 | 10.54 |
| O | 1 | 1.207 | 29.273 | 57.157 | 90.451 | 398 | 41.82 | 14.67 |
| O | 1 | 1.814 | 41.959 | 55.449 | 86.811 | 245 | 37.94 | 10.53 |
| O | 1 | 1.957 | 44.131 | 55.566 | 86.729 | 241 | 38.20 | 10.44 |
| O | 1 | 1.957 | 44.110 | 55.554 | 86.722 | 241 | 38.17 | 10.43 |
| O | 1 | 1.207 | 28.514 | 57.055 | 90.394 | 397 | 41.59 | 14.61 |
| O | 1 | 1.815 | 41.946 | 55.440 | 86.805 | 245 | 37.92 | 10.52 |
| O | 1 | 1.207 | 28.764 | 57.100 | 90.422 | 398 | 41.69 | 14.64 |
| O | 1 | 1.815 | 41.923 | 55.423 | 86.794 | 244 | 37.88 | 10.51 |
| O | 1 | 1.957 | 44.195 | 55.604 | 86.750 | 241 | 38.29 | 10.46 |
| O | 1 | 1.957 | 44.166 | 55.586 | 86.741 | 241 | 38.25 | 10.45 |
| O | 1 | 1.207 | 29.256 | 57.155 | 90.454 | 398 | 41.82 | 14.67 |
| O | 1 | 1.815 | 41.930 | 55.429 | 86.798 | 244 | 37.89 | 10.52 |
| O | 1 | 1.207 | 29.440 | 57.211 | 90.490 | 400 | 41.94 | 14.72 |
| O | 1 | 1.814 | 41.973 | 55.457 | 86.815 | 245 | 37.95 | 10.53 |
| O | 1 | 1.957 | 44.204 | 55.611 | 86.755 | 242 | 38.30 | 10.47 |
| O | 1 | 1.957 | 44.156 | 55.581 | 86.738 | 241 | 38.24 | 10.45 |
| O | 1 | 1.207 | 28.917 | 57.175 | 90.483 | 400 | 41.86 | 14.71 |
| O | 1 | 1.814 | 41.976 | 55.460 | 86.817 | 245 | 37.96 | 10.54 |
| O | 1 | 1.207 | 29.369 | 57.186 | 90.472 | 399 | 41.89 | 14.70 |
| O | 1 | 1.814 | 41.968 | 55.455 | 86.814 | 245 | 37.95 | 10.53 |
| O | 1 | 1.957 | 44.149 | 55.577 | 86.735 | 241 | 38.23 | 10.44 |
| O | 1 | 1.957 | 44.219 | 55.619 | 86.760 | 242 | 38.32 | 10.47 |
| O | 1 | 1.207 | 29.293 | 57.183 | 90.477 | 399 | 41.88 | 14.70 |
| O | 1 | 1.815 | 41.958 | 55.446 | 86.808 | 245 | 37.93 | 10.53 |
| O | 1 | 1.207 | 29.037 | 57.172 | 90.478 | 399 | 41.86 | 14.70 |
| O | 1 | 1.815 | 41.917 | 55.421 | 86.793 | 244 | 37.87 | 10.51 |
| O | 1 | 1.957 | 44.128 | 55.564 | 86.728 | 241 | 38.20 | 10.44 |
| O | 1 | 1.957 | 44.139 | 55.570 | 86.732 | 241 | 38.21 | 10.44 |
| O | 1 | 1.207 | 29.056 | 57.126 | 90.435 | 398 | 41.75 | 14.65 |
| O | 1 | 1.815 | 41.925 | 55.426 | 86.797 | 244 | 37.88 | 10.51 |
| Ti | 1 | 1.814 | 30.871 | 48.646 | 82.911 | 420 | 7.81 | 2.12 |
| Ti | 1 | 1.814 | 30.870 | 48.647 | 82.911 | 420 | 7.81 | 2.12 |
| Ti | 1 | 1.815 | 30.872 | 48.648 | 82.912 | 420 | 7.81 | 2.12 |
| Ti | 1 | 1.814 | 30.871 | 48.647 | 82.911 | 420 | 7.81 | 2.12 |
| Ti | 1 | 1.814 | 30.876 | 48.650 | 82.913 | 420 | 7.81 | 2.12 |
| Ti | 1 | 1.814 | 30.874 | 48.649 | 82.912 | 420 | 7.81 | 2.12 |
| Ti | 1 | 1.814 | 30.871 | 48.647 | 82.911 | 420 | 7.81 | 2.12 |
| Ti | 1 | 1.814 | 30.868 | 48.646 | 82.910 | 420 | 7.81 | 2.12 |
| Ti | 1 | 1.815 | 30.872 | 48.648 | 82.911 | 420 | 7.81 | 2.12 |
| Ti | 1 | 1.814 | 30.877 | 48.650 | 82.913 | 420 | 7.81 | 2.12 |
| Ti | 1 | 1.814 | 30.872 | 48.649 | 82.912 | 420 | 7.81 | 2.12 |
| Ti | 1 | 1.814 | 30.873 | 48.649 | 82.912 | 420 | 7.81 | 2.12 |
| Xe | 1 | 3.846 | 3.171 | 38.820 | 77.577 | 4 | 0.01 | 0.00 |
| Xe | 1 | 3.637 | 3.505 | 38.846 | 77.590 | 7 | 0.02 | 0.00 |
| Xe | 1 | 3.628 | 3.509 | 38.846 | 77.590 | 7 | 0.02 | 0.00 |
| Xe | 1 | 3.722 | 3.488 | 38.844 | 77.589 | 7 | 0.02 | 0.00 |
| Xe | 1 | 3.697 | 3.508 | 38.846 | 77.590 | 7 | 0.02 | 0.00 |
| Xe | 1 | 3.695 | 3.235 | 38.826 | 77.580 | 5 | 0.01 | 0.00 |
| Xe | 1 | 3.593 | 3.280 | 38.829 | 77.582 | 5 | 0.02 | 0.00 |
| Xe | 1 | 3.619 | 3.540 | 38.849 | 77.592 | 7 | 0.02 | 0.01 |
| Xe | 1 | 3.641 | 3.493 | 38.845 | 77.590 | 7 | 0.02 | 0.00 |
| Xe | 1 | 3.617 | 3.534 | 38.848 | 77.591 | 7 | 0.02 | 0.01 |
| Xe | 1 | 3.615 | 3.538 | 38.849 | 77.591 | 7 | 0.02 | 0.01 |
| Xe | 1 | 3.649 | 3.237 | 38.826 | 77.580 | 5 | 0.01 | 0.00 |

## Limits

As a test, six supercells were drawn from the harmonic phonons' own distribution of displacements, with zero-point motion. This is the rms force that the harmonic constants miss in them, as a share of the whole, at the first of 100, 300 and 600 K where it passes 40%. The test's supercell is smaller than the phonons', and has harmonic constants of its own. A large share need not shift an element's mean frequency much.

| T (K) | All atoms of S7 | O | Ti | Xe |
| --- | --- | --- | --- | --- |
| 100 | 93% | 97% | 18% | 63% |

The motion is harmonic, so the peaks are symmetric. These values have no error bar of their own. For these phonons DFT's structure of S7 was relaxed afresh in the learned potential, which changed it by 2.0% in volume and up to 0.74 Å in an atom's place. The phonons are those of the result, which can differ from the search's structure too. With the force constants interpolated between the supercell's own wave vectors, S7 has imaginary modes down to 1.31i THz, which are left out of any sum that meets them. At q = (0, 0, 1/2) in the conventional cell's reciprocal axes, interpolation gives 1.31i THz, and a supercell that holds that wave vector gives 0.03 THz. So that mode is an artefact of the interpolation. False softness tends to overstate the atoms' thermal motion, and makes other values that hang on the lowest modes less sure. The potential has no spins, so magnetic order, its heat capacity and its coupling to the lattice are left out. In S7 93% of the rms force at 100 K isn't harmonic, so its values at that temperature and above are rough. No separate long-range electric term is added to the phonons, so the splitting of longitudinal from transverse optical modes is missing at Γ and rough near it. The Xe–O shell has no clear end, as the next distance after 4.180 Å is 4.236 Å. The Ti–Xe shell has no clear end, as the next distance after 5.381 Å is 5.611 Å. A shell ends at the widest gap in its distances that begins within 1.35 times the shortest. For loose contacts a small change of structure can move that end far, so their counts and means can't be compared between polymorphs. The Xe–O contacts stop at 4.180 Å, and the next is at 4.236 Å. The Ti–Xe contacts stop at 5.381 Å, and the next is at 5.611 Å. The Xe–Xe contacts stop at 4.803 Å, and the next is at 5.380 Å.
